# The orderings of Al3Co2Cu9B2P2Cl36 on framework F3

The nominal charges in Al3Co2Cu9B2P2Cl36 are Al +3, Co +3, Cu +1, B +3, P +3 and Cl -1. This lists ways in which its elements can be arranged on one framework, each relaxed, atoms and cell together. These energies come from a learned interatomic potential, not from DFT, and are for static structures at zero pressure.

Framework F3 was taken from state S118. In its cell of 54 atoms, B, Al, P and Co share sites, which gives 7560 arrangements. With the shared sites taken as alike it has space group P1, and 1 symmetry operations map the cell on itself. 615 distinct ones were relaxed. A lattice cluster expansion proposed most of them, by importance sampling, but every energy is the potential's own. In 199 the atoms left the framework as they relaxed.

The mean cell, in Å and degrees: a 11.494, b 11.818, c 12.107, α 67.0, β 65.2, γ 66.7
Its other atoms, in fractional coordinates:
Cu 0.779 0.939 0.592
Cu 0.664 0.608 0.970
Cu 0.698 0.567 0.380
Cu 0.226 0.189 0.591
Cu 0.263 0.070 0.321
Cu 0.080 0.209 0.000
Cu 0.426 0.618 0.276
Cu 0.910 0.498 0.038
Cu 0.566 0.294 0.429
Cl 0.875 0.004 0.173
Cl 0.813 0.161 0.441
Cl 0.677 0.872 0.513
Cl 0.522 0.209 0.321
Cl 0.985 0.826 0.601
Cl 0.950 0.966 0.908
Cl 0.799 0.677 0.950
Cl 0.622 0.998 0.779
Cl 0.090 0.589 0.046
Cl 0.036 0.713 0.368
Cl 0.916 0.416 0.399
Cl 0.747 0.755 0.228
Cl 0.222 0.380 0.456
Cl 0.137 0.503 0.799
Cl 0.022 0.266 0.794
Cl 0.855 0.553 0.673
Cl 0.312 0.150 0.940
Cl 0.267 0.272 0.221
Cl 0.135 0.963 0.302
Cl 0.978 0.309 0.126
Cl 0.443 0.909 0.374
Cl 0.350 0.040 0.698
Cl 0.240 0.749 0.754
Cl 0.073 0.108 0.549
Cl 0.533 0.712 0.822
Cl 0.466 0.809 0.125
Cl 0.372 0.519 0.171
Cl 0.173 0.855 0.035
Cl 0.616 0.483 0.306
Cl 0.578 0.605 0.578
Cl 0.454 0.300 0.634
Cl 0.279 0.671 0.465
Cl 0.757 0.246 0.726
Cl 0.702 0.371 0.974
Cl 0.589 0.044 0.076
Cl 0.399 0.447 0.889
The shared sites:
1 0.108 0.794 0.430
2 0.652 0.697 0.640
3 0.350 0.345 0.287
4 0.435 0.122 0.763
5 0.567 0.875 0.200
6 0.015 0.982 0.025
7 0.224 0.574 0.868
8 0.886 0.243 0.514
9 0.824 0.363 0.793

Each line gives the elements on the shared sites in that order, the space group before relaxing if it isn't P1, the number of arrangements that symmetry makes the same as this one, the relaxed volume in Å³/atom, and the energy in meV per atom above the lowest state of Al3Co2Cu9B2P2Cl36 that the search found. These are the 100 lowest of the 615, in no order.

Al B B Al Co P P Co Al, ×1, 23.76, +24.3
B Al B Al Co P P Al Co, ×1, 24.25, +25.7
Al Co Al Co B P P B Al, ×1, 24.76, +19.1
Al Al Al B B P P Co Co, ×1, 24.12, +7.7
P B Al Al Al P B Co Co, ×1, 24.44, +19.0
Al P B B Al Al P Co Co, ×1, 24.41, +24.1
P Al Al B Al P B Co Co, ×1, 24.65, +20.1
Al B Al Al B P P Co Co, ×1, 24.03, +6.3
Al Al Co Co Al B P P B, ×1, 25.42, +24.3
Al P Al B Al B P Co Co, ×1, 24.86, +19.2
Al Al Al Co B P P Co B, ×1, 24.08, +18.2
Al Co B Al B P P Al Co, ×1, 24.04, +14.8
Al Al B Co B P P Al Co, ×1, 24.27, +17.8
Al Co Al Al B P P Co B, ×1, 24.02, +12.6
B Co Al Co Al P P B Al, ×1, 24.55, +19.1
B Al Al B Al P P Co Co, ×1, 24.03, +7.4
Al Co Co B Al P P B Al, ×1, 24.72, +23.0
B B Al Al Al P P Co Co, ×1, 23.98, +5.4
Co Al B Al B Al P Co P, ×1, 25.08, +24.5, left the framework
B Co Al Al Al P P Co B, ×1, 23.79, +11.0
Al Co B Al Al P P B Co, ×1, 24.01, +14.8
B Al B Co Al P P Al Co, ×1, 24.11, +16.8
Al B B Co Al P P Co Al, ×1, 24.02, +24.9
Co B Al Al Al P P B Co, ×1, 24.29, +24.7
P B Al Al B P Al Co Co, ×1, 24.36, +18.1
Al Al Co B Al P P Co B, ×1, 24.04, +22.9
Al Co B B Al P P Co Al, ×1, 23.82, +12.0
B Co B Al Al P P Al Co, ×1, 23.90, +14.1
Al Al B Co Al P P B Co, ×1, 24.24, +17.3
B Al Al Co Al P P Co B, ×1, 23.89, +17.0
Al B Co Al Al P P Co B, ×1, 24.67, +16.9
Al B Co Co Al P P Al B, ×1, 25.61, +20.8
Al Co Al Co Al P P B B, ×1, 24.71, +19.2
Al Co Co B Al P P Al B, ×1, 24.14, +24.9
B P Al Al B Al P Co Co, ×1, 24.25, +25.5
B Al B Al Al P P Co Co, ×1, 23.91, +6.8
B Co Al B Al P P Al Co, ×1, 24.03, +16.1
B Al Co Al Al P P B Co, ×1, 24.26, +18.2
Al B Al Co Al P P B Co, ×1, 24.37, +18.1
B Al Co B Al P P Co Al, ×1, 24.14, +21.7
B B Al Co Al P P Al Co, ×1, 24.24, +16.2
B B Co Al Al P P Co Al, ×1, 24.05, +20.4
Al Co Al B Al P P B Co, ×1, 24.18, +16.9
Al B Co B Al P P Al Co, ×1, 24.13, +16.9
Al Co Al Co B P P Al B, ×1, 24.36, +22.3
Al Al B Al B P P Co Co, ×1, 24.02, +7.6
B B Al Al Co P P Al Co, ×1, 24.09, +24.1
B Al Co Al B P P Al Co, ×1, 24.31, +16.8
Al B Al Co B P P Al Co, ×1, 24.40, +17.2
B B Al Al P Al P Co Co, ×1, 23.95, +17.6
Al B Co Al B P P Co Al, ×1, 24.08, +21.1
Al Co Al B B P P Al Co, ×1, 24.20, +16.3
B Co Al Al B P P Co Al, ×1, 23.91, +11.7
Al Al Co Al B P P B Co, ×1, 24.45, +18.2
Al Co B Al Al P P Co B, ×1, 23.83, +11.8
B Co Al Al Al P P B Co, ×1, 24.10, +14.7
B B Co Al Al P P Al Co, ×1, 24.18, +16.3
B Al Co B Al P P Al Co, ×1, 24.36, +17.6
B B Al Co Al P P Co Al, ×1, 24.09, +24.2
Co B B Al Al P P Al Co, ×1, 24.08, +24.1
B Al Al Co Al P P B Co, ×1, 24.28, +17.6
B Co Al B Al P P Co Al, ×1, 23.80, +12.4
Al B Co Al Al P P B Co, ×1, 24.43, +17.5
Al Al B Co Al P P Co B, ×1, 23.95, +18.2
Al Al B B Al P P Co Co, ×1, 23.96, +7.3
Al B B Al Al P P Co Co, ×1, 23.92, +5.5
Al P Co Al B B P Co Al, ×1, 24.84, +24.2
P B Al Al Al B P Co Co, ×1, 25.13, +21.6
Al Co B Al Co P P B Al, ×1, 24.86, +25.7
Al Al Al Co B P P B Co, ×1, 24.41, +19.5
B Co Al Al B P P Al Co, ×1, 24.14, +14.5
Al Co Al B B P P Co Al, ×1, 24.00, +13.1
B Al Al Co B P P Al Co, ×1, 24.30, +17.4
Al P Co Co Al B P Al B, ×1, 25.45, +25.3
Al B Co Al B P P Al Co, ×1, 24.19, +16.2
Al Co Al Al B P P B Co, ×1, 24.29, +15.4
B B Al Al Co P P Co Al, ×1, 23.96, +24.5
Al Co B Co B P P Al Al, ×1, 24.11, +21.8
Al Al B Al P B P Co Co, ×1, 24.31, +16.5
Al Al B Co B P P Co Al, ×1, 23.91, +17.4
Al Co B Al B P P Co Al, ×1, 23.90, +12.1
Al Co Al Al P B P Co B, ×1, 24.39, +23.0
Al Al Co Al B P P Co B, ×1, 24.17, +23.1
B P Al Al Al B P Co Co, ×1, 24.59, +19.6
Al Co Co Al B P P B Al, ×1, 24.91, +21.9
Al B Al Al Co P P Co B, ×1, 24.72, +23.2
Al Co B Al P Al P Co B, ×1, 24.24, +24.9
B Al Al Al B P P Co Co, ×1, 24.07, +6.8
Al Al B B Co P P Al Co, ×1, 24.61, +22.4
Al B Al Al P B P Co Co, ×1, 24.38, +13.0
Al B B Al Co P P Al Co, ×1, 24.48, +21.0
B Co B Al Al P P Co Al, ×1, 23.71, +11.1
Al Co B B Al P P Al Co, ×1, 23.94, +15.4
Al P Al Al B B P Co Co, ×1, 24.65, +20.2
B Al Co Al Al P P Co B, ×1, 24.03, +21.8
Al B Al Co Al P P Co B, ×1, 24.75, +19.6
Al B B Co Al P P Al Co, ×1, 24.21, +16.4
Al Co Al B Al P P Co B, ×1, 23.88, +12.5
B Co Co Al Al P P B Al, ×1, 24.75, +21.7
Al B Al B Al P P Co Co, ×1, 24.00, +6.3

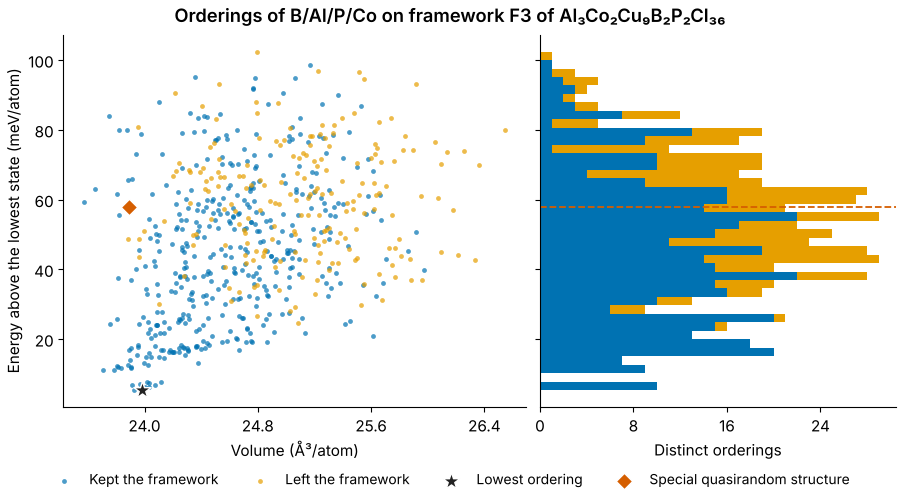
A sample of 615 orderings of B/Al/P/Co in the 54-atom cell of framework F3, weighted towards low energies, lies from +5.4 to +102.4 meV/atom once relaxed. The special quasirandom structure lies at +58.0. In 199 the atoms left the framework.
